# Inelastic neutron scattering: TaVCu18As3PO24, polymorph S73

The nominal charges in TaVCu18As3PO24 are Ta +5, V +5, Cu +1, As +5, P +5 and O -2.

The phonons here are calculated in the learned interatomic potential that was used for the structure search.

A neutron that creates a phonon loses that phonon's energy, so the scattering at each momentum transfer Q maps the spectrum. For one mode of angular frequency ω and eigenvector e, the strength is |Σ b·exp(−Q·U·Q/2)·(Q·e)/√m|²·(n + 1)·ħ/(2ω). Σ runs over the primitive cell's N atoms, b is the natural element's coherent scattering length in pymatgen's table, U the atom's mean square displacement, m its mass and n the mode's occupation. The dynamical matrix is taken at Q with the atoms' positions in its phases, so e already holds the phase factor through which the atoms interfere. S(Q, E) is the sum of the strengths in an energy bin, averaged over the directions of Q, and divided by N and by the bin's width. Modes under 0.1 THz are left out.

## Polymorph S73

The phonons are the learned potential's, from a supercell of 3408 atoms. In each of 40 shells of Q, 0.25 1/Å thick, 100 vectors were drawn at random. The table gives S(Q, E) in thousandths of fm² per meV and atom, averaged over ranges of Q in 1/Å. Empty rows are skipped. Below the optical modes the scattering comes from few of the vectors, and is the least sure. Warming fills the low modes, but its thermal factor also weakens every one-phonon line, so the warm spectrum can lie under the cold one at high energies.

| Energy (meV) | 20 K, Q 0 to 2 | 20 K, Q 2 to 4 | 20 K, Q 4 to 6 | 20 K, Q 6 to 8 | 20 K, Q 8 to 10 | 300 K, Q 2 to 10 |
| --- | --- | --- | --- | --- | --- | --- |
| 0.0 to 2.6 | 0.2 | 50.9 | 17.4 | 44.4 | 85.0 | 332.0 |
| 2.6 to 5.2 | 0.6 | 21.6 | 56.4 | 98.3 | 140.6 | 292.6 |
| 5.2 to 7.8 | 2.7 | 38.1 | 112.8 | 212.1 | 349.2 | 415.9 |
| 7.8 to 10.4 | 6.9 | 64.1 | 172.1 | 311.9 | 427.9 | 423.5 |
| 10.4 to 13.0 | 7.4 | 56.2 | 155.0 | 281.1 | 414.6 | 337.6 |
| 13.0 to 15.6 | 5.7 | 43.2 | 109.0 | 204.3 | 299.4 | 221.4 |
| 15.6 to 18.2 | 4.2 | 32.8 | 82.6 | 152.2 | 218.3 | 148.4 |
| 18.2 to 20.8 | 2.4 | 22.4 | 54.1 | 111.5 | 146.9 | 94.1 |
| 20.8 to 23.4 | 1.5 | 14.5 | 34.8 | 74.2 | 93.1 | 56.2 |
| 23.4 to 26.0 | 1.0 | 7.4 | 17.4 | 34.0 | 47.5 | 26.0 |
| 26.0 to 28.6 | 1.7 | 12.6 | 32.4 | 58.5 | 83.8 | 43.2 |
| 28.6 to 31.2 | 1.4 | 10.7 | 28.5 | 47.2 | 69.5 | 34.7 |
| 31.2 to 33.8 | 1.6 | 12.5 | 31.1 | 55.4 | 78.6 | 37.6 |
| 33.8 to 36.4 | 0.8 | 6.2 | 16.5 | 28.8 | 40.0 | 19.0 |
| 36.4 to 39.0 | 1.1 | 8.5 | 22.5 | 38.1 | 56.5 | 25.3 |
| 39.0 to 41.6 | 1.1 | 6.5 | 19.2 | 30.6 | 45.2 | 19.8 |
| 41.6 to 44.2 | 0.9 | 5.6 | 15.9 | 25.3 | 40.6 | 16.6 |
| 44.2 to 46.8 | 0.4 | 2.6 | 7.7 | 11.6 | 19.7 | 7.9 |
| 49.4 to 52.0 | 0.3 | 1.8 | 5.0 | 8.5 | 13.2 | 5.3 |
| 52.0 to 54.6 | 1.0 | 5.3 | 15.6 | 25.9 | 40.3 | 15.7 |
| 54.6 to 57.2 | 1.1 | 6.0 | 16.1 | 28.5 | 43.9 | 16.8 |
| 57.2 to 59.8 | 1.1 | 6.0 | 15.0 | 27.1 | 40.2 | 15.8 |
| 59.8 to 62.4 | 1.3 | 7.3 | 18.4 | 30.5 | 48.9 | 18.6 |
| 62.4 to 65.0 | 1.1 | 5.4 | 15.5 | 23.1 | 42.0 | 15.0 |
| 65.0 to 67.6 | 0.7 | 3.2 | 8.7 | 12.8 | 23.7 | 8.5 |
| 67.6 to 70.2 | 0.2 | 1.0 | 3.7 | 5.4 | 9.6 | 3.3 |
| 70.2 to 72.8 | 0.2 | 1.2 | 3.5 | 5.5 | 9.4 | 3.4 |
| 72.8 to 75.4 | 0.1 | 0.7 | 2.3 | 3.7 | 6.5 | 2.2 |
| 75.4 to 78.0 | 0.0 | 0.3 | 0.9 | 1.3 | 2.0 | 0.8 |
| 88.4 to 91.0 | 0.6 | 3.7 | 9.3 | 15.8 | 25.1 | 9.1 |
| 91.0 to 93.6 | 0.2 | 1.4 | 3.7 | 6.9 | 9.4 | 3.6 |
| 93.6 to 96.2 | 0.1 | 1.0 | 2.6 | 4.6 | 6.9 | 2.5 |
| 96.2 to 98.8 | 0.4 | 2.7 | 6.5 | 11.7 | 17.6 | 6.6 |
| 98.8 to 101.4 | 0.4 | 2.3 | 5.3 | 9.7 | 14.8 | 5.6 |
| 101.4 to 104.0 | 1.3 | 6.8 | 15.6 | 29.9 | 43.5 | 16.2 |
| 104.0 to 106.7 | 0.3 | 2.0 | 4.9 | 9.6 | 13.2 | 4.9 |
| 106.7 to 109.3 | 0.0 | 0.0 | 0.0 | 0.0 | 0.0 | 0.0 |
| 114.5 to 117.1 | 0.3 | 0.8 | 2.2 | 4.3 | 6.3 | 2.3 |
| 122.3 to 124.9 | 0.2 | 1.7 | 2.5 | 6.6 | 7.5 | 3.1 |
| 124.9 to 127.5 | 0.0 | 0.1 | 0.2 | 0.3 | 0.5 | 0.2 |
| 127.5 to 130.1 | 0.1 | 0.8 | 1.2 | 3.4 | 3.5 | 1.5 |
| 130.1 to 132.7 | 0.0 | 0.0 | 0.0 | 0.0 | 0.0 | 0.0 |

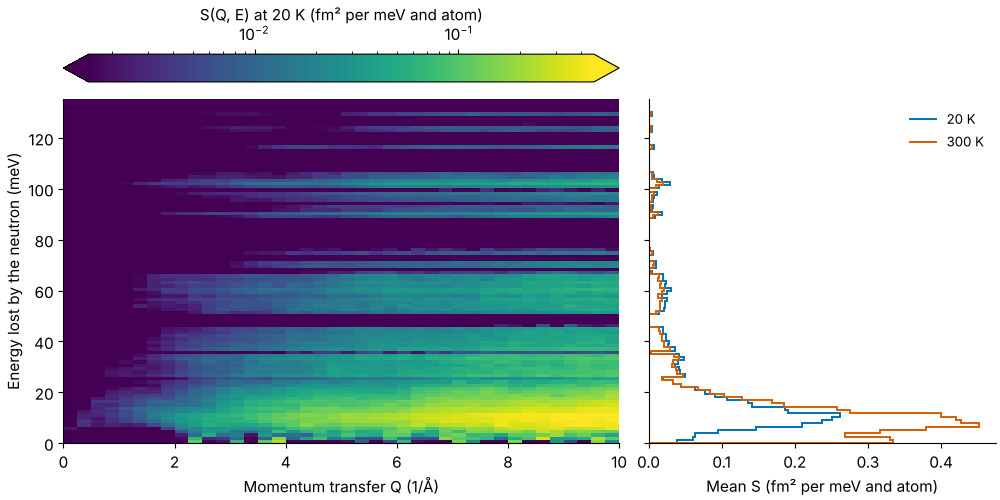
The coherent one-phonon scattering by a powder of S73 at 20 K (left, on a logarithmic scale), and its mean over Q from 2 to 10 1/Å at two temperatures (right). The speckle comes from sampling 100 vectors in each shell of Q.

These are the peaks of the mean spectrum at 20 K. A peak is a bin, 1.30 meV wide, that stands over three combined standard errors above the dip between it and any higher one. The search starts after the first bin that lies wholly above 0.1 THz, and at most the ten highest are listed.

| Energy (meV) | THz | S (fm² per meV and atom) | Standard error of S over ten batches of directions |
| --- | --- | --- | --- |
| 11.1 | 2.67 | 0.2624 | ±0.0032 |
| 26.7 | 6.45 | 0.0505 | ±0.0012 |
| 33.2 | 8.02 | 0.0491 | ±0.0008 |
| 37.1 | 8.96 | 0.0356 | ±0.0008 |
| 56.6 | 13.68 | 0.0251 | ±0.0004 |
| 60.5 | 14.62 | 0.0301 | ±0.0004 |
| 69.6 | 16.83 | 0.0099 | ±0.0002 |
| 90.4 | 21.86 | 0.0185 | ±0.0002 |
| 98.2 | 23.74 | 0.0115 | ±0.0001 |
| 102.1 | 24.69 | 0.0300 | ±0.0002 |

## Limits

As a test, six supercells were drawn from the harmonic phonons' own distribution of displacements, with zero-point motion. This is the rms force that the harmonic constants miss in them, as a share of the whole, at the first of 100, 300 and 600 K where it passes 40%. The test's supercell is smaller than the phonons', and has harmonic constants of its own. A large share need not shift an element's mean frequency much.

| T (K) | All atoms of S73 | O | P | V | Cu | As | Ta |
| --- | --- | --- | --- | --- | --- | --- | --- |
| 600 | 40% | 41% | 29% | 28% | 55% | 27% | 33% |

The bars cover the sampling alone. Incoherent scattering, absorption, scattering by several phonons and the modes' widths are left out, as is which Q and E an instrument can reach. In S73 40% of the rms force at 600 K isn't harmonic, so its values at that temperature and above are rough. No separate long-range electric term is added to the phonons, so the splitting of longitudinal from transverse optical modes is missing at Γ and rough near it.
